# Inelastic neutron scattering: K2NaCa6Ta6Tl2CuO24, polymorph S98

The nominal charges in K2NaCa6Ta6Tl2CuO24 are K +1, Na +1, Ca +2, Ta +5, Tl +1, Cu +1 and O -2.

The phonons here are calculated in the learned interatomic potential that was used for the structure search.

A neutron that creates a phonon loses that phonon's energy, so the scattering at each momentum transfer Q maps the spectrum. For one mode of angular frequency ω and eigenvector e, the strength is |Σ b·exp(−Q·U·Q/2)·(Q·e)/√m|²·(n + 1)·ħ/(2ω). Σ runs over the primitive cell's N atoms, b is the natural element's coherent scattering length in pymatgen's table, U the atom's mean square displacement, m its mass and n the mode's occupation. The dynamical matrix is taken at Q with the atoms' positions in its phases, so e already holds the phase factor through which the atoms interfere. S(Q, E) is the sum of the strengths in an energy bin, averaged over the directions of Q, and divided by N and by the bin's width. Modes under 0.1 THz are left out.

## Polymorph S98

The phonons are the learned potential's, from a supercell of 3024 atoms. In each of 40 shells of Q, 0.25 1/Å thick, 100 vectors were drawn at random. The table gives S(Q, E) in thousandths of fm² per meV and atom, averaged over ranges of Q in 1/Å. Empty rows are skipped. Below the optical modes the scattering comes from few of the vectors, and is the least sure. Warming fills the low modes, but its thermal factor also weakens every one-phonon line, so the warm spectrum can lie under the cold one at high energies.

| Energy (meV) | 20 K, Q 0 to 2 | 20 K, Q 2 to 4 | 20 K, Q 4 to 6 | 20 K, Q 6 to 8 | 20 K, Q 8 to 10 | 300 K, Q 2 to 10 |
| --- | --- | --- | --- | --- | --- | --- |
| 0.0 to 2.6 | 0.3 | 5.3 | 8.6 | 29.7 | 33.3 | 104.6 |
| 2.6 to 5.2 | 1.8 | 20.1 | 50.8 | 94.0 | 140.2 | 222.2 |
| 5.2 to 7.8 | 1.4 | 15.6 | 34.2 | 71.3 | 106.0 | 146.8 |
| 7.8 to 10.4 | 1.9 | 19.6 | 44.6 | 85.1 | 124.6 | 159.5 |
| 10.4 to 13.0 | 1.5 | 14.3 | 34.8 | 69.2 | 101.3 | 113.3 |
| 13.0 to 15.6 | 1.5 | 14.9 | 36.9 | 70.6 | 100.7 | 96.0 |
| 15.6 to 18.1 | 1.1 | 13.1 | 32.7 | 60.9 | 88.3 | 77.3 |
| 18.1 to 20.7 | 1.2 | 14.0 | 32.8 | 62.9 | 90.6 | 71.5 |
| 20.7 to 23.3 | 1.5 | 15.2 | 38.1 | 70.5 | 105.8 | 73.4 |
| 23.3 to 25.9 | 1.5 | 15.5 | 38.6 | 68.3 | 103.3 | 68.1 |
| 25.9 to 28.5 | 1.4 | 14.5 | 36.4 | 63.5 | 92.7 | 59.6 |
| 28.5 to 31.1 | 1.1 | 11.3 | 28.1 | 50.7 | 75.4 | 45.7 |
| 31.1 to 33.7 | 1.3 | 12.5 | 30.7 | 56.5 | 85.1 | 49.1 |
| 33.7 to 36.3 | 1.2 | 10.4 | 27.2 | 50.1 | 73.7 | 42.0 |
| 36.3 to 38.9 | 0.8 | 6.9 | 19.9 | 35.4 | 51.3 | 29.0 |
| 38.9 to 41.5 | 1.1 | 11.3 | 30.1 | 51.4 | 78.9 | 42.9 |
| 41.5 to 44.1 | 1.3 | 11.1 | 30.5 | 55.6 | 78.7 | 43.6 |
| 44.1 to 46.7 | 1.3 | 9.7 | 26.0 | 46.5 | 68.1 | 36.4 |
| 46.7 to 49.3 | 1.1 | 8.4 | 21.7 | 38.9 | 55.7 | 29.5 |
| 49.3 to 51.9 | 1.0 | 6.6 | 16.2 | 28.9 | 43.0 | 22.2 |
| 51.9 to 54.4 | 1.1 | 6.3 | 16.0 | 29.1 | 44.1 | 22.0 |
| 54.4 to 57.0 | 1.0 | 5.3 | 13.4 | 25.0 | 37.0 | 18.4 |
| 57.0 to 59.6 | 1.1 | 5.2 | 13.7 | 24.5 | 35.9 | 18.0 |
| 59.6 to 62.2 | 1.5 | 6.7 | 18.1 | 32.8 | 49.9 | 24.3 |
| 62.2 to 64.8 | 0.8 | 3.6 | 9.1 | 16.5 | 25.2 | 12.2 |
| 64.8 to 67.4 | 0.9 | 4.9 | 12.6 | 21.9 | 33.4 | 16.3 |
| 67.4 to 70.0 | 0.5 | 3.5 | 9.3 | 17.0 | 25.4 | 12.3 |
| 70.0 to 72.6 | 0.4 | 3.4 | 9.4 | 16.1 | 24.7 | 11.9 |
| 72.6 to 75.2 | 0.8 | 4.5 | 12.4 | 22.4 | 34.5 | 16.1 |
| 75.2 to 77.8 | 0.7 | 3.6 | 9.3 | 17.5 | 27.0 | 12.7 |
| 77.8 to 80.4 | 0.3 | 2.2 | 5.8 | 10.1 | 15.6 | 7.3 |
| 80.4 to 83.0 | 0.2 | 1.3 | 3.6 | 6.4 | 9.7 | 4.5 |
| 83.0 to 85.6 | 0.2 | 1.8 | 4.5 | 7.6 | 12.5 | 5.6 |
| 85.6 to 88.2 | 0.2 | 1.4 | 3.9 | 7.3 | 10.7 | 4.9 |
| 88.2 to 90.7 | 0.2 | 0.9 | 2.4 | 4.3 | 6.8 | 3.1 |
| 90.7 to 93.3 | 0.0 | 0.0 | 0.1 | 0.2 | 0.2 | 0.1 |
| 93.3 to 95.9 | 0.4 | 1.2 | 3.2 | 5.8 | 9.2 | 4.1 |
| 95.9 to 98.5 | 0.8 | 2.8 | 7.8 | 13.9 | 20.8 | 9.5 |
| 98.5 to 101.1 | 0.6 | 1.9 | 5.0 | 9.0 | 14.2 | 6.2 |
| 106.3 to 108.9 | 0.3 | 1.1 | 3.0 | 5.0 | 8.5 | 3.6 |

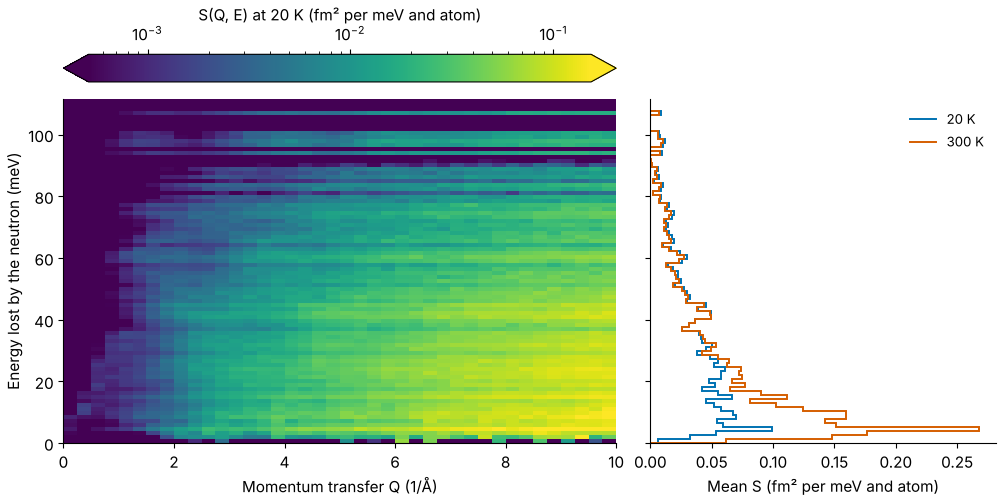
The coherent one-phonon scattering by a powder of S98 at 20 K (left, on a logarithmic scale), and its mean over Q from 2 to 10 1/Å at two temperatures (right). The speckle comes from sampling 100 vectors in each shell of Q.

These are the peaks of the mean spectrum at 20 K. A peak is a bin, 1.30 meV wide, that stands over three combined standard errors above the dip between it and any higher one. The search starts after the first bin that lies wholly above 0.1 THz, and at most the ten highest are listed.

| Energy (meV) | THz | S (fm² per meV and atom) | Standard error of S over ten batches of directions |
| --- | --- | --- | --- |
| 4.5 | 1.10 | 0.0990 | ±0.0029 |
| 8.4 | 2.04 | 0.0700 | ±0.0017 |
| 14.9 | 3.60 | 0.0664 | ±0.0010 |
| 18.8 | 4.55 | 0.0525 | ±0.0008 |
| 24.0 | 5.80 | 0.0607 | ±0.0009 |
| 31.8 | 7.68 | 0.0502 | ±0.0003 |
| 40.8 | 9.87 | 0.0497 | ±0.0007 |
| 44.7 | 10.81 | 0.0452 | ±0.0011 |
| 47.3 | 11.44 | 0.0323 | ±0.0005 |
| 60.3 | 14.58 | 0.0299 | ±0.0005 |

## Limits

As a test, six supercells were drawn from the harmonic phonons' own distribution of displacements, with zero-point motion. This is the rms force that the harmonic constants miss in them, as a share of the whole, at the first of 100, 300 and 600 K where it passes 40%. The test's supercell is smaller than the phonons', and has harmonic constants of its own. A large share need not shift an element's mean frequency much.

| T (K) | All atoms of S98 | O | Na | K | Ca | Cu | Ta | Tl |
| --- | --- | --- | --- | --- | --- | --- | --- | --- |
| 300 | 22% | 21% | 26% | 18% | 23% | 31% | 23% | 41% |

The bars cover the sampling alone. Incoherent scattering, absorption, scattering by several phonons and the modes' widths are left out, as is which Q and E an instrument can reach. For Tl in S98 41% of the rms force isn't harmonic at 300 K, so that element's motion is rough from there. No separate long-range electric term is added to the phonons, so the splitting of longitudinal from transverse optical modes is missing at Γ and rough near it.
